# Isotope shifts of the vibrations: Sr3V5F26, polymorph S2

The nominal charges in Sr3V5F26 are Sr +2, V +4 and F -1.

The modes are from r²SCAN+rVV10 with a Hubbard U of 5.04 eV on V, in our DFT code. The log of the vibrations tells of the spins and the U.

Changing an isotope changes the masses and leaves the force constants alone, so the shifts show which atoms each line belongs to. The dynamical matrix was built again from the force constants that were calculated for the vibrations at Γ, with each of the elements below in turn given another mass, and modes were paired by the overlap of their eigenvectors. A star marks a pair whose squared overlap is under 0.7, where the new mass mixes neighbouring modes and the shift means little. The masses are physical constants.

| Element | Usual mass (amu) | Substituted mass (amu) |
| --- | --- | --- |
| Sr | 87.620 | 85.909 |

| cm⁻¹ | Symmetry | Sr's share (%), and shift with ⁸⁶Sr (cm⁻¹) |
| --- | --- | --- |
| 38.1 | A | 9, 0.03 |
| 45.4 | A | 10, 0.05 |
| 57.0 | A | 35, 0.20 |
| 63.1 | A | 29, 0.18 |
| 67.6 | A | 36, 0.24 |
| 75.2 | A | 23, 0.17 |
| 79.6 | A | 27, 0.21 |
| 86.4 | A | 31, 0.26 |
| 87.6 | A | 28, 0.24 |
| 93.0 | A | 20, 0.19 |
| 95.5 | A | 29, 0.27 |
| 98.2 | A | 27, 0.26 |
| 102.2 | A | 19, 0.20 |
| 105.3 | A | 12, 0.13 |
| 111.0 | A | 35, 0.38 |
| 114.3 | A | 19, 0.22 |
| 117.1 | A | 26, 0.31 |
| 117.7 | A | 7, 0.09 |
| 120.7 | A | 15, 0.18 |
| 131.2 | A | 22, 0.28 |
| 135.0 | A | 25, 0.33 |
| 138.6 | A | 11, 0.15 |
| 139.9 | A | 20, 0.28 |
| 146.4 | A | 16, 0.23 |
| 148.1 | A | 17, 0.24 |
| 149.4 | A | 13, 0.18 |
| 152.6 | A | 23, 0.35 |
| 158.8 | A | 26, 0.40 |
| 160.4 | A | 14, 0.22 |
| 163.6 | A | 21, 0.35 |
| 168.8 | A | 17, 0.27 |
| 169.9 | A | 28, 0.48 |
| 172.4 | A | 18, 0.31 |
| 176.1 | A | 19, 0.34 |
| 183.3 | A | 6, 0.11 |
| 188.3 | A | 4, 0.08 |
| 192.9 | A | 5, 0.10 |
| 195.3 | A | 9, 0.18 |
| 204.6 | A | 2, 0.03 |
| 210.9 | A | 2, 0.05 |
| 214.5 | A | 6, 0.12 |
| 215.2 | A | 3, 0.07 |
| 219.2 | A | 2, 0.05 |
| 227.7 | A | 2, 0.04 |
| 233.1 | A | 3, 0.06 |
| 236.8 | A | 2, 0.05 |
| 240.5 | A | 5, 0.11 |
| 246.0 | A | 2, 0.05 |
| 248.9 | A | 2, 0.05 |
| 256.4 | A | 4, 0.09 |
| 257.6 | A | 2, 0.05 |
| 264.8 | A | 2, 0.04 |
| 270.4 | A | 1, 0.02 |
| 275.4 | A | 1, 0.04 |
| 277.7 | A | 1, 0.02 |
| 283.1 | A | 2, 0.05 |
| 288.0 | A | 1, 0.03 |
| 293.7 | A | 1, 0.03 |
| 300.3 | A | 1, 0.04 |
| 305.6 | A | 2, 0.07 |
| 306.5 | A | 3, 0.11 |
| 309.2 | A | 2, 0.07 |
| 310.0 | A | 2, 0.07 |
| 318.8 | A | 1, 0.02 |
| 326.3 | A | 2, 0.06 |
| 329.7 | A | 1, 0.04 |
| 333.1 | A | 1, 0.03 |
| 336.0 | A | 1, 0.05 |
| 340.9 | A | 2, 0.06 |
| 349.6 | A | 1, 0.02 |
| 358.1 | A | 0, 0.01 |
| 387.2 | A | 0, 0.00 |
| 405.8 | A | 0, 0.01 |
| 434.8 | A | 0, 0.01 |
| 463.2 | A | 0, 0.02 |
| 474.6 | A | 0, 0.01 |
| 481.1 | A | 0, 0.00 |
| 487.1 | A | 0, 0.01 |
| 489.3 | A | 0, 0.01 |
| 512.8 | A | 0, 0.01 |
| 551.3 | A | 0, 0.00 |
| 561.3 | A | 0, 0.00 |
| 564.6 | A | 0, 0.01 |
| 575.1 | A | 0, 0.00 |
| 578.9 | A | 0, 0.00 |
| 590.1 | A | 0, 0.01 |
| 596.8 | A | 0, 0.00 |
| 604.4 | A | 0, 0.00 |
| 627.1 | A | 0, 0.00 |
| 631.5 | A | 0, 0.02 |
| 636.8 | A | 0, 0.00 |
| 646.4 | A | 0, 0.00 |
| 655.3 | A | 0, 0.02 |
| 661.8 | A | 0, 0.01 |
| 665.2 | A | 0, 0.01 |
| 673.0 | A | 0, 0.02 |
| 682.5 | A | 0, 0.02 |
| 705.3 | A | 0, 0.01 |
| 744.0 | A | 0, 0.01 |

For a small change of mass, or a mode that the element dominates, and unless the mode mixes with a near one of its own symmetry, a shift is close to ω[√(1 − s(1 − m/m′)) − 1], where m and m′ are the two masses and s is the element's share of the kinetic energy. That is exact for a diatomic molecule, and for any mode to first order in the change of mass. For the mode at 170 cm⁻¹ (A) with ⁸⁶Sr that is 169.9 × [√(1 − 0.281 × -0.0199) − 1] = 0.47 cm⁻¹, against 0.48 from the whole matrix. The shifts are harmonic, and leave out the change of volume and the disorder of a mixture of isotopes.

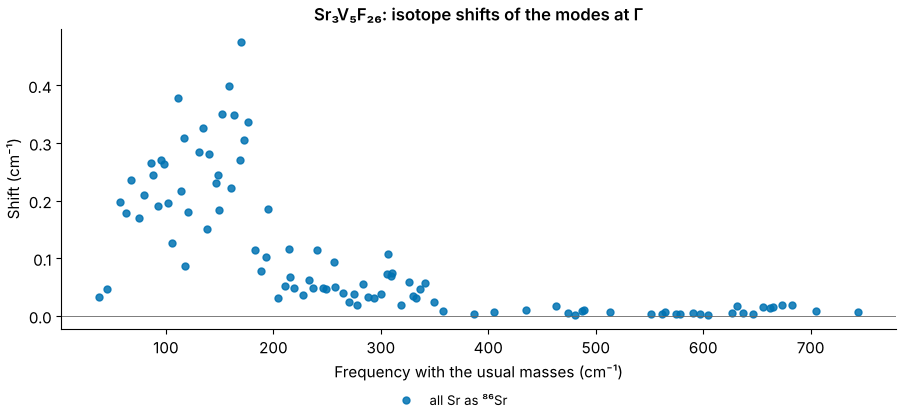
How far each real mode at Γ of polymorph S2 of Sr3V5F26 moves when all atoms of one element are given another isotope's mass.
